# Absorption with the atoms in motion: NaZn6Cu6Ag5I24, polymorph F2

The nominal charges in NaZn6Cu6Ag5I24 are Na +1, Zn +2, Cu +1, Ag +1 and I -1.

## Absorption with the atoms in motion, of NaZn6Cu6Ag5I24 in polymorph F2

Structure: F2-51 (P1), 42 atoms, which stands for 48% of the polymorph's weight at 300 K; these results are for that ordering alone

Displacing a supercell's atoms lets light drive transitions that the static crystal forbids, by momentum or by symmetry, and it shifts and smears the allowed ones. So the independent-particle spectrum of the main supercell of 42 atoms, from the calculation of the gap against temperature, is compared at rest and as displaced for 300 K. Each is VASP's, in r²SCAN+rVV10 at the held density, on a 3×3×3 mesh of 14 distinct wave vectors, with Gaussians of 0.1 eV. It is used up to 6.08 eV, within which the empty bands cover every transition. The density comes from one wave vector and the mesh need not have the crystal's symmetry, so directions that should be alike can differ a little.

### At rest

The least gap on the mesh is 2.0815 eV. VASP printed these diagonal components:

```
  frequency dependent IMAGINARY DIELECTRIC FUNCTION (independent particle, no local field effects) density-density
     E(ev)      X         Y         Z
    1.500000    0.000000    0.000000    0.000000
    1.600000    0.000000    0.000000    0.000000
    1.700000    0.000000    0.000000    0.000000
    1.800000    0.000071    0.000097    0.000019
    1.900000    0.007952    0.010564    0.003710
    2.000000    0.140143    0.172615    0.109570
    2.100000    0.444267    0.459806    0.478501
    2.200000    0.262475    0.214804    0.300142
    2.300000    0.028565    0.019889    0.028509
    2.400000    0.043343    0.049822    0.009746
    2.500000    0.352594    0.381648    0.074374
    2.600000    0.991257    0.956125    0.668126
    2.700000    1.070245    0.996038    1.383994
    2.800000    0.637376    0.656565    0.949389
    2.900000    0.866881    0.985765    1.135082
    3.000000    1.309265    1.385478    1.405527
    3.100000    1.803449    1.713769    1.586457
    3.200000    2.063501    1.947555    1.727907
    3.300000    1.984603    1.947195    1.845896
    3.400000    1.793183    1.767795    1.867019
    3.500000    1.706180    1.645393    1.834468
    3.600000    1.851970    1.721448    1.728209
    3.700000    1.927367    1.869919    1.645342
    3.800000    2.094510    2.005967    1.986474
    3.900000    2.433993    2.373497    2.534394
    4.000000    2.993637    2.749542    2.990288
    4.100000    3.350813    3.175727    3.320890
    4.200000    3.362006    3.507961    3.456260
    4.300000    3.419970    3.611501    3.386709
    4.400000    3.589893    3.670646    3.416309
    4.500000    3.673916    3.754186    3.761773
    4.600000    3.876904    3.858329    4.106492
    4.700000    4.186624    4.098253    4.253183
    4.800000    4.379832    4.594195    4.353608
    4.900000    4.493401    4.678856    4.568340
    5.000000    4.533774    4.496015    4.515955
    5.100000    4.697414    4.527900    4.553182
    5.200000    4.960115    4.634319    4.875994
    5.300000    5.024764    4.874922    5.165301
    5.400000    5.189711    5.045293    5.306244
    5.500000    5.355472    5.084507    5.553596
    5.600000    5.308476    5.182765    5.713224
    5.700000    5.237548    5.166518    5.651248
    5.800000    5.385998    5.141010    5.769397
    5.900000    5.687727    5.487834    6.010501
    6.000000    6.156137    5.962176    6.068360
```

### At 300 K, pattern 1, forward

The least gap on the mesh is 2.0526 eV. VASP printed these diagonal components:

```
  frequency dependent IMAGINARY DIELECTRIC FUNCTION (independent particle, no local field effects) density-density
     E(ev)      X         Y         Z
    1.500000    0.000000    0.000000    0.000000
    1.600000    0.000000    0.000000    0.000000
    1.700000    0.000001    0.000001    0.000000
    1.800000    0.000617    0.000378    0.000053
    1.900000    0.037369    0.027227    0.003717
    2.000000    0.314102    0.274594    0.065065
    2.100000    0.375124    0.389340    0.332128
    2.200000    0.078281    0.080933    0.321657
    2.300000    0.034519    0.017890    0.069405
    2.400000    0.260557    0.198639    0.032948
    2.500000    0.852650    0.720796    0.188586
    2.600000    0.864571    0.922975    0.742367
    2.700000    0.764269    0.730417    1.063883
    2.800000    0.866938    0.817265    1.137472
    2.900000    1.160740    1.227913    1.287723
    3.000000    1.509992    1.718249    1.391267
    3.100000    1.559888    2.006561    1.480711
    3.200000    1.744840    2.165867    1.631715
    3.300000    1.765226    2.003673    1.917403
    3.400000    1.748549    1.822594    1.980023
    3.500000    1.702153    1.739364    1.966082
    3.600000    1.925921    1.957722    2.175221
    3.700000    2.103834    2.236560    2.246411
    3.800000    2.158774    2.463478    2.340771
    3.900000    2.392426    2.691333    2.570366
    4.000000    2.905353    2.981791    2.767731
    4.100000    3.356367    3.292899    2.982833
    4.200000    3.626221    3.504376    3.281619
    4.300000    3.742633    3.523996    3.539039
    4.400000    3.733855    3.537381    3.632179
    4.500000    3.799386    3.614134    3.697883
    4.600000    3.989722    3.780446    3.792423
    4.700000    4.265942    4.053199    4.064125
    4.800000    4.439278    4.291718    4.311418
    4.900000    4.379969    4.317182    4.478802
    5.000000    4.462776    4.369057    4.673950
    5.100000    4.771711    4.539502    4.872518
    5.200000    5.009907    4.835015    5.168738
    5.300000    5.018744    4.953350    5.384683
    5.400000    4.936985    4.982065    5.535366
    5.500000    5.046938    4.994962    5.596739
    5.600000    5.450439    5.043696    5.762473
    5.700000    5.608356    5.447760    5.801530
    5.800000    5.760762    5.791514    5.933119
    5.900000    6.346262    6.140178    6.326451
    6.000000    6.865257    6.459829    6.648703
```

### At 300 K, pattern 1, reversed

The least gap on the mesh is 1.9314 eV. VASP printed these diagonal components:

```
  frequency dependent IMAGINARY DIELECTRIC FUNCTION (independent particle, no local field effects) density-density
     E(ev)      X         Y         Z
    1.500000    0.000000    0.000000    0.000000
    1.600000    0.000002    0.000002    0.000003
    1.700000    0.000662    0.000508    0.000974
    1.800000    0.025242    0.026193    0.038579
    1.900000    0.148453    0.252896    0.238761
    2.000000    0.299579    0.450555    0.348899
    2.100000    0.345888    0.139404    0.237249
    2.200000    0.094654    0.037113    0.052125
    2.300000    0.118554    0.209838    0.058923
    2.400000    0.503896    0.674318    0.415243
    2.500000    0.965872    0.970168    1.009424
    2.600000    1.009944    0.915260    1.119970
    2.700000    1.033532    1.006174    1.125399
    2.800000    1.282329    1.088918    1.237019
    2.900000    1.786042    1.471228    1.601508
    3.000000    2.123850    1.911226    1.820618
    3.100000    2.001428    2.040872    1.817772
    3.200000    1.810082    1.822683    1.851946
    3.300000    1.759848    1.632774    1.892256
    3.400000    1.914771    1.708459    1.975036
    3.500000    2.148517    2.087596    2.022147
    3.600000    2.210598    2.356122    2.172808
    3.700000    2.371921    2.532308    2.517308
    3.800000    2.603108    2.557582    2.758882
    3.900000    2.869887    2.799977    3.013085
    4.000000    3.100912    3.143162    3.177824
    4.100000    3.256733    3.481305    3.087967
    4.200000    3.427827    3.781345    3.279899
    4.300000    3.699550    3.872829    3.719725
    4.400000    3.808727    3.965235    3.981054
    4.500000    4.016121    4.268541    4.100660
    4.600000    4.214942    4.786097    4.293131
    4.700000    4.629743    4.747867    4.499881
    4.800000    4.702962    4.694709    4.700684
    4.900000    4.629885    4.739633    4.900300
    5.000000    4.917228    4.718894    5.166736
    5.100000    5.037296    4.763348    5.215877
    5.200000    5.153528    4.922073    5.155173
    5.300000    5.489526    4.898125    5.235343
    5.400000    5.699991    4.756034    5.477948
    5.500000    5.890319    4.953530    5.758221
    5.600000    5.812379    5.080924    5.716454
    5.700000    5.724261    5.222465    5.733547
    5.800000    6.067727    5.633489    5.776706
    5.900000    6.270704    6.223561    5.788445
    6.000000    6.156727    6.628791    5.845498
```

### At 300 K, pattern 2, forward

The least gap on the mesh is 2.0080 eV. VASP printed these diagonal components:

```
  frequency dependent IMAGINARY DIELECTRIC FUNCTION (independent particle, no local field effects) density-density
     E(ev)      X         Y         Z
    1.500000    0.000000    0.000000    0.000000
    1.600000    0.000000    0.000000    0.000000
    1.700000    0.000011    0.000022    0.000005
    1.800000    0.001934    0.003844    0.000882
    1.900000    0.054460    0.096988    0.027047
    2.000000    0.299718    0.395412    0.208158
    2.100000    0.380587    0.319566    0.423684
    2.200000    0.102896    0.065237    0.156135
    2.300000    0.035900    0.068953    0.023998
    2.400000    0.234123    0.369303    0.062307
    2.500000    0.839371    0.908945    0.448958
    2.600000    1.086934    0.965316    1.115261
    2.700000    0.713683    0.767611    0.930651
    2.800000    0.723592    1.033807    1.035452
    2.900000    1.036778    1.321144    1.189622
    3.000000    1.381883    1.590765    1.395198
    3.100000    1.725647    1.863955    1.762983
    3.200000    1.931713    2.040472    1.983959
    3.300000    1.816787    1.938538    2.093428
    3.400000    1.812549    1.909919    2.111237
    3.500000    1.855747    1.972525    2.091295
    3.600000    1.913445    2.007207    2.151062
    3.700000    2.186211    2.087190    2.279180
    3.800000    2.513220    2.222290    2.492457
    3.900000    2.740584    2.539741    2.787114
    4.000000    3.096368    2.929394    3.116712
    4.100000    3.420928    3.193044    3.562765
    4.200000    3.562746    3.394302    3.781376
    4.300000    3.555965    3.588110    3.713359
    4.400000    3.748496    3.636211    3.788997
    4.500000    3.983601    3.667843    4.115921
    4.600000    4.214986    3.952527    4.378816
    4.700000    4.438723    4.304310    4.440943
    4.800000    4.582929    4.556553    4.521485
    4.900000    4.493367    4.890786    4.708866
    5.000000    4.423891    4.949856    4.827226
    5.100000    4.507683    4.988657    5.018957
    5.200000    4.782189    5.162728    5.330712
    5.300000    5.011916    5.418200    5.521301
    5.400000    5.043957    5.470664    5.492743
    5.500000    5.102867    5.478940    5.447233
    5.600000    5.257064    5.350771    5.598216
    5.700000    5.384236    5.351117    5.788201
    5.800000    5.635848    5.551205    5.808303
    5.900000    5.948356    6.039910    6.113257
    6.000000    6.161545    6.542234    6.510800
```

### At 300 K, pattern 2, reversed

The least gap on the mesh is 2.0597 eV. VASP printed these diagonal components:

```
  frequency dependent IMAGINARY DIELECTRIC FUNCTION (independent particle, no local field effects) density-density
     E(ev)      X         Y         Z
    1.500000    0.000000    0.000000    0.000000
    1.600000    0.000000    0.000000    0.000000
    1.700000    0.000000    0.000001    0.000000
    1.800000    0.000147    0.000412    0.000136
    1.900000    0.010947    0.029427    0.011617
    2.000000    0.120964    0.297542    0.146525
    2.100000    0.273642    0.434879    0.328184
    2.200000    0.308658    0.104279    0.280383
    2.300000    0.120500    0.025381    0.104707
    2.400000    0.157456    0.205051    0.059830
    2.500000    0.552271    0.723608    0.276056
    2.600000    0.740709    0.937583    0.694046
    2.700000    0.847199    0.808160    1.011482
    2.800000    1.246276    0.965934    1.274272
    2.900000    1.408491    1.273453    1.397674
    3.000000    1.659843    1.640380    1.513485
    3.100000    1.912329    1.813756    1.747756
    3.200000    2.136123    1.888498    1.997177
    3.300000    2.215475    1.941043    2.064352
    3.400000    2.109985    2.035081    2.049582
    3.500000    2.132373    2.014889    2.010874
    3.600000    2.089048    2.222097    1.958711
    3.700000    2.071834    2.504305    1.986817
    3.800000    2.272703    2.638578    2.320582
    3.900000    2.522205    2.831805    2.907365
    4.000000    2.920612    3.095393    3.215663
    4.100000    3.430166    3.495538    3.343240
    4.200000    3.667727    3.865523    3.618468
    4.300000    3.636246    4.012079    3.710743
    4.400000    3.738689    4.049320    3.788911
    4.500000    3.928684    4.071881    3.994199
    4.600000    4.143697    4.218843    4.197075
    4.700000    4.206069    4.472161    4.160593
    4.800000    4.488862    4.456691    4.343848
    4.900000    4.696785    4.447047    4.545883
    5.000000    4.954584    4.642801    4.811662
    5.100000    5.218145    4.821860    4.898995
    5.200000    5.209578    4.808140    5.025449
    5.300000    5.224931    4.725079    5.462624
    5.400000    5.374956    4.759592    5.669723
    5.500000    5.243604    4.866162    5.783813
    5.600000    5.327479    5.183269    5.735933
    5.700000    5.613100    5.560310    5.780296
    5.800000    5.750320    5.785330    5.807134
    5.900000    6.087486    6.102315    5.954723
    6.000000    6.295938    6.527219    5.995365
```

### The onset and the weight

VASP's data file has the same curves more finely. Averaged over the three directions, over steps of 0.02 eV, and over each pair of arrangements, they are:

```
E (eV), at rest, pattern 1, pattern 2
1.66 0.0000 0.0001 0.0000
1.68 0.0000 0.0001 0.0000
1.70 0.0000 0.0004 0.0000
1.72 0.0000 0.0009 0.0000
1.74 0.0000 0.0021 0.0001
1.76 0.0000 0.0043 0.0002
1.78 0.0000 0.0085 0.0005
1.80 0.0001 0.0154 0.0013
1.82 0.0002 0.0262 0.0029
1.84 0.0006 0.0417 0.0061
1.86 0.0014 0.0623 0.0121
1.88 0.0034 0.0881 0.0225
1.90 0.0077 0.1183 0.0389
1.92 0.0158 0.1519 0.0634
1.94 0.0304 0.1876 0.0971
1.96 0.0545 0.2240 0.1401
1.98 0.0910 0.2595 0.1906
2.00 0.1417 0.2918 0.2446
2.02 0.2058 0.3177 0.2961
2.04 0.2789 0.3340 0.3381
2.06 0.3528 0.3375 0.3646
2.08 0.4166 0.3268 0.3716
2.10 0.4590 0.3025 0.3591
2.12 0.4717 0.2676 0.3305
2.14 0.4519 0.2265 0.2917
2.16 0.4034 0.1840 0.2490
2.18 0.3353 0.1446 0.2075
2.20 0.2594 0.1113 0.1699
2.22 0.1866 0.0864 0.1375
2.24 0.1250 0.0708 0.1103
2.26 0.0781 0.0652 0.0885
2.28 0.0459 0.0700 0.0726
2.30 0.0262 0.0856 0.0638
2.32 0.0161 0.1125 0.0635
2.34 0.0127 0.1516 0.0735
2.36 0.0147 0.2039 0.0956
2.38 0.0217 0.2697 0.1315
2.40 0.0348 0.3482 0.1823
2.42 0.0559 0.4371 0.2485
2.44 0.0876 0.5316 0.3291
2.46 0.1326 0.6252 0.4218
2.48 0.1932 0.7111 0.5222
2.50 0.2706 0.7835 0.6245
2.52 0.3653 0.8394 0.7214
2.54 0.4763 0.8786 0.8052
2.56 0.6012 0.9039 0.8689
2.58 0.7354 0.9194 0.9081
2.60 0.8712 0.9290 0.9219
2.62 0.9972 0.9355 0.9144
2.64 1.0991 0.9405 0.8934
2.66 1.1632 0.9446 0.8690
2.68 1.1798 0.9487 0.8512
2.70 1.1475 0.9542 0.8476
2.72 1.0748 0.9631 0.8618
2.74 0.9787 0.9779 0.8932
2.76 0.8804 1.0002 0.9382
2.78 0.7995 1.0314 0.9911
2.80 0.7502 1.0723 1.0464
2.82 0.7393 1.1235 1.0994
2.84 0.7660 1.1852 1.1476
2.86 0.8243 1.2572 1.1909
2.88 0.9046 1.3375 1.2312
2.90 0.9959 1.4225 1.2714
2.92 1.0878 1.5070 1.3143
2.94 1.1721 1.5853 1.3620
2.96 1.2453 1.6526 1.4147
2.98 1.3086 1.7059 1.4715
3.00 1.3669 1.7451 1.5302
3.02 1.4261 1.7719 1.5888
3.04 1.4905 1.7894 1.6457
3.06 1.5602 1.8012 1.7004
3.08 1.6320 1.8101 1.7532
3.10 1.7008 1.8178 1.8043
3.12 1.7620 1.8250 1.8535
3.14 1.8135 1.8312 1.8994
3.16 1.8550 1.8358 1.9398
3.18 1.8877 1.8379 1.9724
3.20 1.9125 1.8377 1.9957
3.22 1.9297 1.8357 2.0097
3.24 1.9392 1.8327 2.0158
3.26 1.9411 1.8299 2.0165
3.28 1.9362 1.8284 2.0144
3.30 1.9256 1.8287 2.0116
3.32 1.9103 1.8310 2.0093
3.34 1.8907 1.8353 2.0077
3.36 1.8669 1.8415 2.0066
3.38 1.8393 1.8492 2.0056
3.40 1.8094 1.8584 2.0047
3.42 1.7801 1.8693 2.0041
3.44 1.7551 1.8827 2.0041
3.46 1.7375 1.8992 2.0054
3.48 1.7290 1.9196 2.0084
3.50 1.7291 1.9446 2.0130
3.52 1.7356 1.9743 2.0192
3.54 1.7450 2.0086 2.0266
3.56 1.7545 2.0471 2.0351
3.58 1.7620 2.0889 2.0450
3.60 1.7671 2.1331 2.0571
3.62 1.7712 2.1783 2.0727
3.64 1.7760 2.2226 2.0930
3.66 1.7838 2.2642 2.1188
3.68 1.7962 2.3017 2.1500
3.70 1.8146 2.3345 2.1862
3.72 1.8401 2.3633 2.2261
3.74 1.8735 2.3900 2.2688
3.76 1.9158 2.4171 2.3136
3.78 1.9678 2.4467 2.3605
3.80 2.0296 2.4808 2.4102
3.82 2.1007 2.5200 2.4638
3.84 2.1798 2.5644 2.5221
3.86 2.2652 2.6136 2.5853
3.88 2.3550 2.6668 2.6523
3.90 2.4474 2.7230 2.7215
3.92 2.5409 2.7813 2.7910
3.94 2.6346 2.8406 2.8597
3.96 2.7280 2.8997 2.9273
3.98 2.8203 2.9575 2.9945
4.00 2.9110 3.0126 3.0625
4.02 2.9986 3.0641 3.1320
4.04 3.0815 3.1120 3.2027
4.06 3.1575 3.1569 3.2734
4.08 3.2246 3.2000 3.3422
4.10 3.2818 3.2431 3.4073
4.12 3.3291 3.2875 3.4676
4.14 3.3673 3.3340 3.5223
4.16 3.3980 3.3827 3.5711
4.18 3.4225 3.4329 3.6133
4.20 3.4418 3.4835 3.6478
4.22 3.4560 3.5326 3.6737
4.24 3.4652 3.5784 3.6903
4.26 3.4699 3.6192 3.6987
4.28 3.4715 3.6540 3.7015
4.30 3.4729 3.6826 3.7030
4.32 3.4773 3.7059 3.7075
4.34 3.4875 3.7252 3.7184
4.36 3.5050 3.7424 3.7371
4.38 3.5295 3.7590 3.7625
4.40 3.5591 3.7766 3.7919
4.42 3.5915 3.7964 3.8229
4.44 3.6248 3.8196 3.8543
4.46 3.6585 3.8470 3.8867
4.48 3.6933 3.8792 3.9216
4.50 3.7302 3.9164 3.9606
4.52 3.7698 3.9579 4.0041
4.54 3.8122 4.0025 4.0507
4.56 3.8567 4.0489 4.0980
4.58 3.9020 4.0960 4.1431
4.60 3.9472 4.1428 4.1840
4.62 3.9922 4.1893 4.2201
4.64 4.0372 4.2358 4.2521
4.66 4.0831 4.2829 4.2814
4.68 4.1303 4.3302 4.3093
4.70 4.1795 4.3766 4.3372
4.72 4.2306 4.4200 4.3658
4.74 4.2834 4.4577 4.3954
4.76 4.3372 4.4877 4.4265
4.78 4.3908 4.5093 4.4588
4.80 4.4423 4.5231 4.4917
4.82 4.4892 4.5317 4.5240
4.84 4.5287 4.5381 4.5544
4.86 4.5579 4.5459 4.5820
4.88 4.5750 4.5576 4.6070
4.90 4.5795 4.5746 4.6305
4.92 4.5731 4.5973 4.6540
4.94 4.5592 4.6246 4.6794
4.96 4.5422 4.6549 4.7072
4.98 4.5264 4.6865 4.7372
5.00 4.5157 4.7180 4.7683
5.02 4.5126 4.7486 4.7993
5.04 4.5185 4.7782 4.8290
5.06 4.5341 4.8072 4.8571
5.08 4.5593 4.8364 4.8836
5.10 4.5933 4.8668 4.9090
5.12 4.6344 4.8989 4.9341
5.14 4.6804 4.9329 4.9600
5.16 4.7287 4.9684 4.9879
5.18 4.7768 5.0047 5.0189
5.20 4.8233 5.0406 5.0533
5.22 4.8674 5.0745 5.0906
5.24 4.9091 5.1047 5.1290
5.26 4.9486 5.1298 5.1660
5.28 4.9861 5.1491 5.1992
5.30 5.0215 5.1631 5.2270
5.32 5.0551 5.1733 5.2491
5.34 5.0871 5.1827 5.2664
5.36 5.1182 5.1942 5.2804
5.38 5.1492 5.2101 5.2921
5.40 5.1804 5.2317 5.3018
5.42 5.2121 5.2584 5.3093
5.44 5.2438 5.2882 5.3142
5.46 5.2747 5.3187 5.3167
5.48 5.3040 5.3476 5.3182
5.50 5.3310 5.3732 5.3207
5.52 5.3548 5.3958 5.3265
5.54 5.3747 5.4162 5.3378
5.56 5.3896 5.4360 5.3554
5.58 5.3986 5.4564 5.3795
5.60 5.4011 5.4778 5.4090
5.62 5.3972 5.4997 5.4426
5.64 5.3879 5.5215 5.4784
5.66 5.3754 5.5431 5.5142
5.68 5.3624 5.5652 5.5483
5.70 5.3521 5.5900 5.5793
5.72 5.3479 5.6199 5.6071
5.74 5.3524 5.6576 5.6326
5.76 5.3676 5.7049 5.6583
5.78 5.3944 5.7620 5.6875
5.80 5.4328 5.8276 5.7236
5.82 5.4813 5.8990 5.7695
5.84 5.5378 5.9727 5.8262
5.86 5.5995 6.0459 5.8927
5.88 5.6638 6.1161 5.9658
5.90 5.7286 6.1823 6.0408
5.92 5.7931 6.2439 6.1133
5.94 5.8575 6.3004 6.1798
5.96 5.9230 6.3513 6.2387
5.98 5.9909 6.3958 6.2910
6.00 6.0625 6.4337 6.3387
6.02 6.1385 6.4656 6.3846
6.04 6.2194 6.4932 6.4310
6.06 6.3049 6.5192 6.4791
```

Each is summed from zero, a row standing for 0.01 eV on either side, and the table gives the photon energy by which the area reaches each value. Areas are used since the mesh leaves spikes in the curve itself.

| Area under ε₂ from zero (eV) | Reached at rest by (eV) | At 300 K, pattern 1 (eV) | At 300 K, pattern 2 (eV) | Shift (meV) |
| --- | --- | --- | --- | --- |
| 0.01 | 2.025 | 1.927 | 1.982 | −70 ± 27 |
| 0.03 | 2.085 | 2.011 | 2.052 | −53 ± 20 |
| 0.1 | 2.489 | 2.379 | 2.425 | −87 ± 23 |
| 0.3 | 2.730 | 2.651 | 2.697 | −56 ± 23 |
| 1 | 3.253 | 3.150 | 3.195 | −81 ± 22 |
| 3 | 4.160 | 4.045 | 4.063 | −106 ± 9 |

The area in each window, in eV, shows how the motion changes the absorption there.

| Window (eV) | At rest | At 300 K |
| --- | --- | --- |
| 1.5 to 2.0 | 0.0055 | 0.0204 ± 0.0064 |
| 2.0 to 2.5 | 0.0974 | 0.1281 ± 0.0091 |
| 2.5 to 3.0 | 0.4596 | 0.5419 ± 0.0237 |
| 3.0 to 3.5 | 0.8916 | 0.9399 ± 0.0210 |
| 3.5 to 4.0 | 1.0345 | 1.2013 ± 0.0126 |
| 4.0 to 4.5 | 1.7097 | 1.7864 ± 0.0208 |
| 4.5 to 5.0 | 2.1290 | 2.1975 ± 0.0037 |
| 5.0 to 5.5 | 2.4528 | 2.5449 ± 0.0098 |
| 5.5 to 6.0 | 2.7592 | 2.8771 ± 0.0206 |

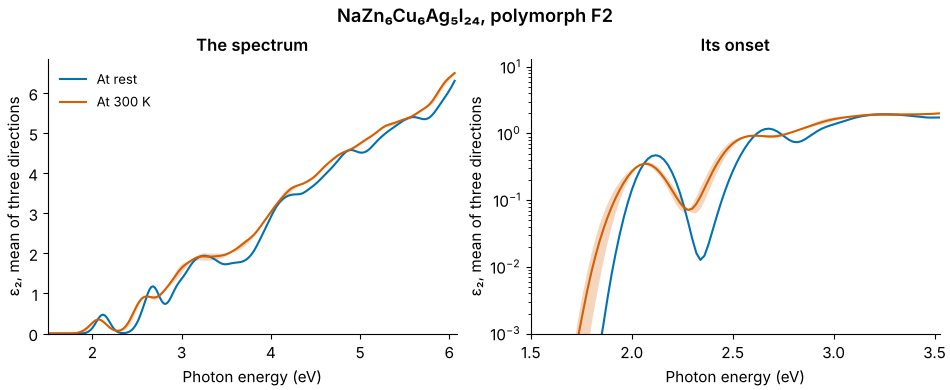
The imaginary part of the permittivity in a supercell of 42 atoms, at rest and displaced as at 300 K, on a linear and a logarithmic scale. The shading spans the two pairs of arrangements. Both curves have the same Gaussian smearing of 0.1 eV.

### Limits

The mesh's least gap at rest is 2.08 eV, against 2.08 eV at the wave vectors where the gap's shift is followed. A mesh this coarse can leave false peaks in either curve, and no finer one was tried.

The smallest areas can follow the smearing's tail and each arrangement's outermost levels, whose least gaps on the mesh are 2.05, 1.93, 2.01 and 2.06 eV. Those depend on the supercell's size, so these shifts aren't the gap's.

Electrons and holes don't interact, the gap is that of r²SCAN+rVV10, and spin–orbit coupling, thermal expansion and polar waves longer than the supercell are left out.

The bars are half the difference between two pairs of arrangements, and at least one in the last digit. They cover sampling alone, and two pairs can agree by chance.

The displacements are those of PET-MAD's harmonic phonons, and DFT's restoring work on them is 0.98 times the harmonic one.

### Wall time and hardware

VASP, r²SCAN+rVV10, self-consistent density and optical spectrum of a supercell of 42 atoms: a median of 19 min of wall time each (11 to 25 over 5 runs, to the nearest minute), on 60 virtual x86-64 CPUs of shared hosts, with one rank on each or on every other one
